# Inelastic neutron scattering: TlPd2Cl5, polymorph S10

The nominal charges in TlPd2Cl5 are Tl +1, Pd +2 and Cl -1.

The phonons here are calculated in the learned interatomic potential that was used for the structure search.

A neutron that creates a phonon loses that phonon's energy, so the scattering at each momentum transfer Q maps the spectrum. For one mode of angular frequency ω and eigenvector e, the strength is |Σ b·exp(−Q·U·Q/2)·(Q·e)/√m|²·(n + 1)·ħ/(2ω). Σ runs over the primitive cell's N atoms, b is the natural element's coherent scattering length in pymatgen's table, U the atom's mean square displacement, m its mass and n the mode's occupation. The dynamical matrix is taken at Q with the atoms' positions in its phases, so e already holds the phase factor through which the atoms interfere. S(Q, E) is the sum of the strengths in an energy bin, averaged over the directions of Q, and divided by N and by the bin's width. Modes under 0.1 THz are left out.

## Polymorph S10

The phonons are the learned potential's, from a supercell of 1568 atoms. In each of 40 shells of Q, 0.25 1/Å thick, 100 vectors were drawn at random. The table gives S(Q, E) in thousandths of fm² per meV and atom, averaged over ranges of Q in 1/Å. Empty rows are skipped. Below the optical modes the scattering comes from few of the vectors, and is the least sure. Warming fills the low modes, but its thermal factor also weakens every one-phonon line, so the warm spectrum can lie under the cold one at high energies.

| Energy (meV) | 20 K, Q 0 to 2 | 20 K, Q 2 to 4 | 20 K, Q 4 to 6 | 20 K, Q 6 to 8 | 20 K, Q 8 to 10 | 300 K, Q 2 to 10 |
| --- | --- | --- | --- | --- | --- | --- |
| 0.0 to 1.2 | 1.9 | 65.9 | 99.1 | 117.1 | 149.6 | 531.5 |
| 1.2 to 2.4 | 12.2 | 168.3 | 343.8 | 685.5 | 793.3 | 1428.3 |
| 2.4 to 3.6 | 18.0 | 233.9 | 565.8 | 897.2 | 1341.2 | 1588.7 |
| 3.6 to 4.8 | 19.0 | 212.4 | 572.5 | 992.1 | 1503.3 | 1486.0 |
| 4.8 to 5.9 | 10.0 | 114.0 | 247.8 | 502.0 | 690.6 | 643.1 |
| 5.9 to 7.1 | 10.8 | 129.5 | 305.7 | 489.0 | 742.3 | 616.8 |
| 7.1 to 8.3 | 13.3 | 132.3 | 304.1 | 576.2 | 791.3 | 548.9 |
| 8.3 to 9.5 | 10.8 | 84.9 | 202.5 | 370.4 | 540.1 | 318.1 |
| 9.5 to 10.7 | 13.0 | 79.9 | 205.2 | 347.1 | 531.9 | 275.7 |
| 10.7 to 11.9 | 6.6 | 49.4 | 127.2 | 236.5 | 402.3 | 173.9 |
| 11.9 to 13.1 | 9.9 | 72.1 | 163.1 | 296.0 | 463.0 | 176.9 |
| 13.1 to 14.3 | 11.9 | 79.8 | 196.1 | 357.5 | 475.9 | 202.1 |
| 14.3 to 15.5 | 8.5 | 67.1 | 180.9 | 320.1 | 489.6 | 188.1 |
| 15.5 to 16.7 | 10.8 | 86.5 | 203.1 | 377.3 | 540.8 | 201.3 |
| 16.7 to 17.8 | 5.9 | 41.4 | 103.7 | 186.3 | 249.2 | 96.4 |
| 17.8 to 19.0 | 1.8 | 11.1 | 25.5 | 52.3 | 59.1 | 21.7 |
| 19.0 to 20.2 | 6.9 | 47.6 | 118.9 | 211.9 | 291.8 | 94.9 |
| 20.2 to 21.4 | 7.4 | 53.2 | 135.4 | 204.2 | 322.3 | 105.9 |
| 21.4 to 22.6 | 8.4 | 46.9 | 124.4 | 217.9 | 316.8 | 92.1 |
| 22.6 to 23.8 | 10.8 | 66.5 | 152.6 | 273.3 | 394.2 | 117.0 |
| 23.8 to 25.0 | 2.7 | 16.2 | 34.3 | 63.8 | 92.3 | 32.1 |
| 29.7 to 30.9 | 1.4 | 8.9 | 20.4 | 33.0 | 54.1 | 16.3 |
| 30.9 to 32.1 | 1.2 | 10.1 | 20.8 | 42.0 | 55.4 | 17.6 |
| 32.1 to 33.3 | 5.1 | 39.3 | 102.1 | 168.6 | 238.9 | 71.2 |
| 33.3 to 34.5 | 3.3 | 20.0 | 42.2 | 85.4 | 122.9 | 35.9 |
| 34.5 to 35.7 | 4.1 | 30.2 | 75.7 | 132.4 | 201.6 | 56.1 |
| 35.7 to 36.9 | 3.0 | 20.0 | 52.5 | 104.0 | 137.7 | 38.7 |
| 36.9 to 38.1 | 1.1 | 8.1 | 18.5 | 35.5 | 54.3 | 14.8 |
| 38.1 to 39.3 | 1.7 | 12.2 | 34.7 | 60.1 | 83.4 | 25.6 |
| 39.3 to 40.4 | 1.7 | 17.0 | 39.9 | 73.0 | 101.8 | 31.0 |
| 40.4 to 41.6 | 4.9 | 26.5 | 70.5 | 114.9 | 165.5 | 48.1 |
| 41.6 to 42.8 | 5.9 | 27.6 | 80.9 | 138.8 | 201.3 | 52.2 |
| 42.8 to 44.0 | 9.6 | 43.6 | 137.3 | 228.6 | 335.2 | 85.6 |
| 44.0 to 45.2 | 4.4 | 19.2 | 57.6 | 100.7 | 145.9 | 39.2 |
| 45.2 to 46.4 | 0.8 | 3.6 | 13.1 | 21.3 | 31.3 | 9.0 |

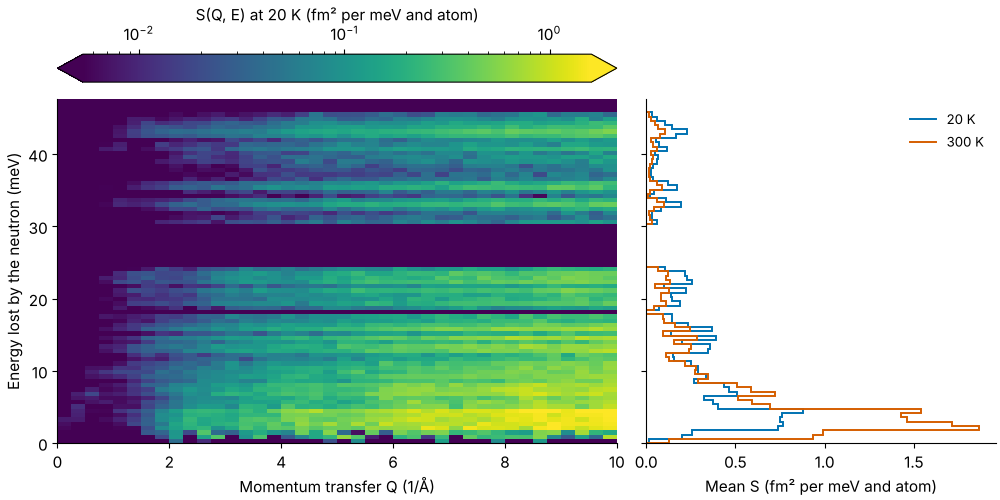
The coherent one-phonon scattering by a powder of S10 at 20 K (left, on a logarithmic scale), and its mean over Q from 2 to 10 1/Å at two temperatures (right). The speckle comes from sampling 100 vectors in each shell of Q.

These are the peaks of the mean spectrum at 20 K. A peak is a bin, 0.59 meV wide, that stands over three combined standard errors above the dip between it and any higher one. The search starts after the first bin that lies wholly above 0.1 THz, and at most the ten highest are listed.

| Energy (meV) | THz | S (fm² per meV and atom) | Standard error of S over ten batches of directions |
| --- | --- | --- | --- |
| 4.5 | 1.08 | 0.8776 | ±0.0234 |
| 6.8 | 1.65 | 0.5071 | ±0.0154 |
| 9.2 | 2.23 | 0.3329 | ±0.0132 |
| 13.4 | 3.24 | 0.3554 | ±0.0110 |
| 14.6 | 3.52 | 0.3921 | ±0.0098 |
| 15.8 | 3.81 | 0.3672 | ±0.0087 |
| 21.1 | 5.11 | 0.2203 | ±0.0092 |
| 22.3 | 5.39 | 0.2544 | ±0.0092 |
| 33.0 | 7.98 | 0.1928 | ±0.0041 |
| 43.1 | 10.43 | 0.2271 | ±0.0033 |

## Limits

As a test, six supercells were drawn from the harmonic phonons' own distribution of displacements, with zero-point motion. This is the rms force that the harmonic constants miss in them, as a share of the whole, at the first of 100, 300 and 600 K where it passes 40%. The test's supercell is smaller than the phonons', and has harmonic constants of its own. A large share need not shift an element's mean frequency much.

| T (K) | All atoms of S10 | Cl | Pd | Tl |
| --- | --- | --- | --- | --- |
| 300 | 26% | 27% | 21% | 51% |

The bars cover the sampling alone. Incoherent scattering, absorption, scattering by several phonons and the modes' widths are left out, as is which Q and E an instrument can reach. For Tl in S10 51% of the rms force isn't harmonic at 300 K, so that element's motion is rough from there. No separate long-range electric term is added to the phonons, so the splitting of longitudinal from transverse optical modes is missing at Γ and rough near it.
